# Polymorphs under pressure: In4TeCl16, polymorph S8

DFT here is VASP in r²SCAN+rVV10.

The nominal charges in In4TeCl16 are In +3, Te +4 and Cl -1.

## The polymorphs of In4TeCl16 under pressure

Pressure favours the denser polymorph, since its free energy rises at a rate equal to its volume. All are counted from S8, which has the lowest free energy at 300 K among those calculated in DFT, though it need not have the lowest static energy. To first order, one that lies ΔF above it and differs in volume by ΔV overtakes it at P = −ΔF/ΔV, where one GPa times one Å³ is 6.2415 meV. The static energy ΔE gives a second estimate, without vibrations or the orderings' entropy.

No new runs are needed for this. A static energy is that of the polymorph's lowest state, as it was relaxed for the ranking in r²SCAN+rVV10, with no spin–orbit coupling, and a volume is the mean over its states by their shares at 300 K. The free energies are those of the polymorphs' ranking, which adds the learned potential's harmonic vibrations and the orderings' entropy to DFT's energies. A relaxation settles a volume only roughly, so a ΔV within a chosen 0.5%, here 0.149 Å³/atom, is taken to leave the crossing unresolved.

| polymorph | volume (Å³/atom) | ΔV (Å³/atom) | ΔF at 300 K (meV/atom) | static ΔE (meV/atom) | crossing at 300 K (GPa) | static crossing (GPa) |
| --- | --- | --- | --- | --- | --- | --- |
| S8 | 29.820 | 0.000 | 0.00 | 0.00 | — | — |
| S5 | 30.299 | +0.479 | +0.02 | +0.21 | none | none |
| S3 | 30.112 | +0.292 | +0.17 | +0.28 | none | none |
| S4 | 30.127 | +0.307 | +0.19 | +0.35 | none | none |
| S1 | 30.141 | +0.321 | +0.23 | +0.07 | none | none |
| S2 | 30.140 | +0.320 | +0.39 | +0.28 | none | none |
| S7 | 30.074 | +0.254 | +0.43 | +0.38 | none | none |
| S6 | 30.093 | +0.273 | +0.46 | +0.31 | none | none |
| S17 | 29.111 | -0.709 | +3.89 | +4.59 | 0.88 | 1.04 |
| S157 | 27.693 | -2.127 | +11.89 | +11.67 | 0.90 | 0.88 |
| S245 | 26.757 | -3.063 | +21.42 | +22.22 | 1.12 | 1.16 |
| S220 | 28.476 | -1.344 | +22.04 | +22.35 | above 2.3 | above 2.3 |

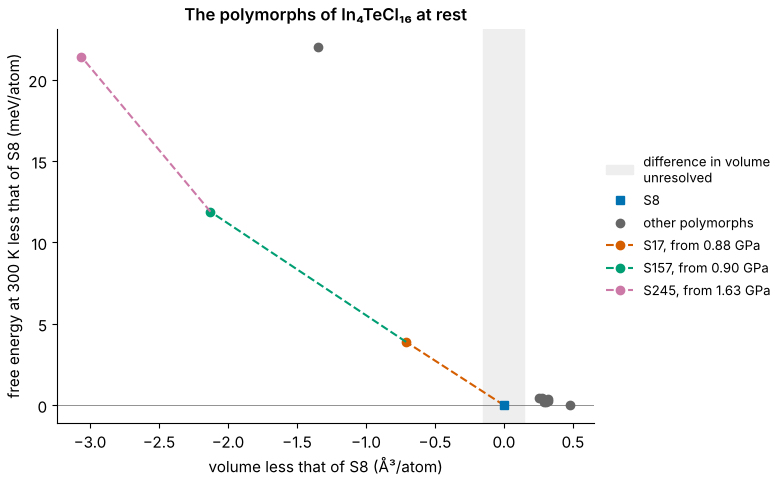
Each polymorph's free energy at 300 K against its static volume, both counted from those of S8. Pressure favours the points to the left. A dashed line leads to each polymorph that takes over, and its steepness is proportional to the pressure at which it does.

First order neglects that two polymorphs may compress differently, so it holds only at a pressure that is small beside the bulk modulus. That of S8 is 11.3 GPa, and the order is followed to a fifth of it, 2.3 GPa. At 300 K, S17 takes over from S8 at 3.89/(0.709 × 6.2415) = 0.88 GPa. Moving their difference in volume by 0.149 either way makes that 0.73 to 1.11 GPa, and each meV per atom of error in their free energies moves it by 0.23 GPa. At 300 K, S157 takes over from S17 at 8.00/(1.418 × 6.2415) = 0.90 GPa. Moving their difference in volume by 0.149 either way makes that 0.82 to 1.01 GPa, and each meV per atom of error in their free energies moves it by 0.11 GPa. At 300 K, S245 takes over from S157 at 9.53/(0.936 × 6.2415) = 1.63 GPa. Moving their difference in volume by 0.149 either way makes that 1.41 to 1.94 GPa, and each meV per atom of error in their free energies moves it by 0.17 GPa.

warning: A takeover at over about a twelfth of the bulk modulus can be far off in first order, or not happen at all. The less dense polymorph is often the softer, so the difference in volume shrinks under pressure, which no range here covers.

### How far to trust it

The thermal terms are the learned potential's and harmonic, which is poor for a polymorph with soft modes, and nothing here measures their error. The volumes are static ones at rest, so thermal expansion is left out. Only polymorphs that were calculated in DFT are compared, so a denser one that is high at rest would be missed, and so would decomposition into other compounds.
